# Raman spectra of a single crystal: LiSn2Pd2Cl9, polymorph S1

The nominal charges in LiSn2Pd2Cl9 are Li +1, Sn +2, Pd +2 and Cl -1.

The modes are from r²SCAN+rVV10, and the response to a field from r²SCAN, in our DFT code.

A single crystal shows a mode's Raman tensor entry by entry. With the laser polarised along i and the analyser along j, a line's area goes as the square of the entry ij, summed over a degenerate mode's partners, times (ν₀ − ν)⁴ (n + 1)/ν, as in a powder. The tensors are those calculated for the Raman spectrum, in the Cartesian axes of the relaxed cell, and are printed in its log.

The largest area is that of the mode at 56 cm⁻¹ (A) in the geometry zz, where the squared entry is 1.6595 Å⁴/amu. With that as 100, at 532 nm and 300 K, the areas are:

| cm⁻¹ | Symmetry | xx | yy | zz | yz | xz | xy |
| --- | --- | --- | --- | --- | --- | --- | --- |
| 33.4 | A | 14.9 | 1.7 | 50.0 | 0.1 | 1.0 | 4.4 |
| 44.1 | A | 14.8 | 6.2 | 3.6 | 17.5 | 6.0 | 21.9 |
| 56.1 | A | 30.8 | 2.2 | 100.0 | 1.5 | 1.1 | 0.0 |
| 62.3 | A | 12.6 | 0.1 | 0.1 | 5.5 | 4.6 | 0.0 |
| 68.3 | A | 4.4 | 0.3 | 0.5 | 8.0 | 1.8 | 1.2 |
| 74.0 | A | 0.1 | 4.0 | 24.9 | 0.0 | 6.4 | 0.0 |
| 78.0 | A | 2.3 | 1.4 | 5.7 | 1.0 | 0.1 | 0.1 |
| 81.5 | A | 0.3 | 0.3 | 0.0 | 0.8 | 6.6 | 0.6 |
| 87.9 | A | 4.3 | 0.4 | 8.1 | 0.2 | 0.9 | 0.0 |
| 89.4 | A | 3.8 | 1.5 | 3.4 | 0.2 | 0.3 | 4.9 |
| 99.2 | A | 4.0 | 0.2 | 2.7 | 2.4 | 0.0 | 5.9 |
| 101.1 | A | 0.8 | 4.5 | 0.0 | 0.2 | 0.0 | 0.4 |
| 105.8 | A | 1.4 | 9.2 | 0.5 | 0.9 | 3.1 | 0.5 |
| 108.4 | A | 5.9 | 17.2 | 0.4 | 0.4 | 1.1 | 3.7 |
| 114.9 | A | 0.0 | 1.6 | 4.7 | 0.3 | 0.3 | 0.2 |
| 120.6 | A | 0.1 | 5.7 | 23.1 | 0.3 | 0.9 | 1.2 |
| 122.5 | A | 2.6 | 0.6 | 0.3 | 0.3 | 0.0 | 0.6 |
| 132.5 | A | 2.3 | 0.6 | 3.3 | 0.8 | 6.0 | 0.7 |
| 145.5 | A | 4.5 | 0.6 | 3.2 | 6.9 | 0.1 | 0.9 |
| 150.4 | A | 0.3 | 2.8 | 19.8 | 0.1 | 1.7 | 0.1 |
| 168.5 | A | 4.8 | 0.3 | 0.0 | 1.6 | 4.4 | 0.1 |
| 172.4 | A | 0.1 | 21.7 | 18.7 | 0.0 | 5.0 | 2.2 |
| 189.5 | A | 16.5 | 6.2 | 11.4 | 1.1 | 1.7 | 0.0 |
| 193.1 | A | 17.8 | 11.9 | 6.6 | 0.1 | 0.2 | 0.3 |
| 197.9 | A | 0.0 | 4.7 | 0.3 | 0.8 | 0.4 | 0.7 |
| 224.3 | A | 9.7 | 20.0 | 23.6 | 1.3 | 0.5 | 0.2 |
| 234.8 | A | 5.6 | 3.1 | 5.3 | 1.7 | 0.9 | 0.4 |
| 265.7 | A | 0.3 | 8.4 | 5.8 | 1.2 | 0.1 | 0.6 |
| 274.5 | A | 14.8 | 4.5 | 3.7 | 0.3 | 0.1 | 0.1 |
| 281.5 | A | 27.5 | 14.7 | 4.8 | 0.6 | 0.0 | 9.0 |
| 304.0 | A | 2.6 | 14.9 | 3.5 | 0.2 | 1.3 | 0.1 |
| 307.1 | A | 4.4 | 0.6 | 2.9 | 0.1 | 0.0 | 0.0 |
| 318.9 | A | 0.1 | 5.2 | 0.6 | 20.6 | 2.3 | 6.0 |
| 320.3 | A | 0.6 | 3.9 | 0.1 | 0.3 | 0.2 | 1.3 |
| 325.5 | A | 0.0 | 5.6 | 19.3 | 0.2 | 1.0 | 0.0 |
| 338.5 | A | 1.4 | 0.4 | 5.0 | 0.7 | 0.6 | 0.2 |
| 348.9 | A | 8.4 | 4.4 | 4.1 | 0.4 | 0.2 | 0.0 |
| 349.7 | A | 11.5 | 6.5 | 2.5 | 0.3 | 0.2 | 1.1 |
| 356.7 | A | 26.8 | 12.0 | 43.0 | 0.0 | 0.7 | 0.1 |

The polar modes' values are for transverse waves, and a geometry that makes a longitudinal or an oblique wave would shift them.

The Raman tensors are static ones, which hold for a laser well below the crystal's electronic transitions. On its k-mesh, r²SCAN+rVV10 gives a gap of 1.40 eV and a smallest direct gap of 1.45 eV. The r²SCAN run for the field gives a gap of 1.41 eV on its own mesh. HSE06 gives 2.43 eV, on the mesh of its run in a field. The laser's 2.33 eV lies within the range of these gaps, so the light may be absorbed, and the scattering may be resonant or nearly so.

These gaps are only a guide to where absorption starts, since semilocal functionals tend to make gaps too small, a k-mesh can miss the band edges, and excitons are left out. The modes' frequencies and symmetries don't depend on the laser, but the strengths are those of scattering far from resonance, and a spectrum measured with this laser may have different ones.

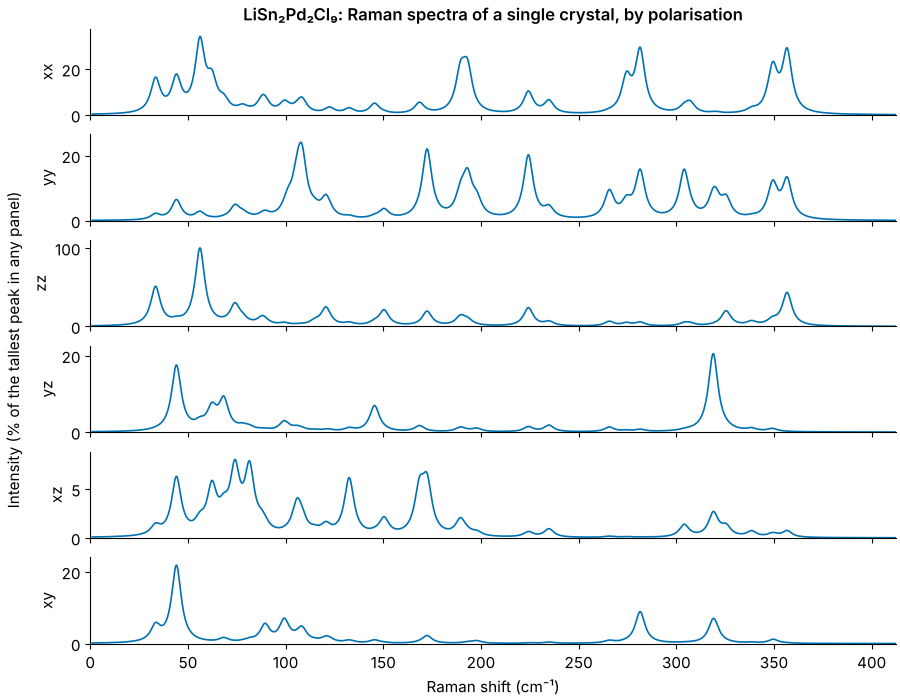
The Raman spectra of a single crystal of polymorph S1 of LiSn2Pd2Cl9 at 532 nm and 300 K, with resonance left out. Each panel's two letters are the Cartesian axes along which the incoming and the scattered light are polarised, and each has its own scale. Lines are drawn 6 cm⁻¹ wide.
